# The orderings of K6CaPbSe4O12F2 on framework F2

The nominal charges in K6CaPbSe4O12F2 are K +1, Ca +2, Pb +2, Se +4, O -2 and F -1. This lists ways in which its elements can be arranged on one framework, each relaxed, atoms and cell together. These energies come from a learned interatomic potential, not from DFT, and are for static structures at zero pressure.

Framework F2 was taken from state S67. In its cell of 52 atoms, K, Ca and Pb share sites, which gives 10920 arrangements. With the shared sites taken as alike it has space group P1, and 2 symmetry operations map the cell on itself. 734 distinct ones were relaxed. A lattice cluster expansion proposed most of them, by importance sampling, but every energy is the potential's own.

The mean cell, in Å and degrees: a 10.128, b 10.290, c 11.055, α 107.5, β 105.9, γ 113.5
Its other atoms, in fractional coordinates:
Se 0.919 0.633 0.205
Se 0.358 0.690 0.475
Se 0.625 0.935 0.242
Se 0.186 0.857 0.951
Se 0.420 0.136 0.708
Se 0.860 0.194 0.974
Se 0.132 0.442 0.749
Se 0.682 0.351 0.445
O 0.694 0.811 0.196
O 0.509 0.849 0.311
O 0.013 0.739 0.137
O 0.515 0.198 0.300
O 0.798 0.439 0.376
O 0.253 0.980 0.567
O 0.053 0.267 0.082
O 0.260 0.619 0.561
O 0.029 0.557 0.242
O 0.319 0.524 0.347
O 0.120 0.982 0.997
O 0.291 0.597 0.898
O 0.204 0.321 0.707
O 0.007 0.351 0.809
O 0.509 0.246 0.639
O 0.019 0.697 0.807
O 0.298 0.941 0.878
O 0.748 0.482 0.063
O 0.550 0.762 0.584
O 0.766 0.126 0.065
O 0.538 0.071 0.749
O 0.820 0.026 0.849
O 0.622 0.478 0.498
O 0.789 0.095 0.385
F 0.903 0.891 0.588
F 0.154 0.160 0.344
F 0.408 0.394 0.092
F 0.646 0.645 0.840
The shared sites:
1 0.516 0.538 0.971
2 0.631 0.652 0.358
3 0.901 0.927 0.086
4 0.318 0.978 0.346
5 0.075 0.731 0.588
6 0.216 0.558 0.116
7 0.796 0.765 0.722
8 0.993 0.339 0.330
9 0.018 0.039 0.468
10 0.127 0.149 0.855
11 0.405 0.426 0.587
12 0.817 0.478 0.844
13 0.572 0.230 0.083
14 0.714 0.055 0.613
15 0.293 0.265 0.220
16 0.496 0.841 0.832

Each line gives the elements on the shared sites in that order, the space group before relaxing if it isn't P1, the number of arrangements that symmetry makes the same as this one, the relaxed volume in Å³/atom, and the energy in meV per atom above the lowest state of K6CaPbSe4O12F2 that the search found. These are the 100 lowest of the 734, in no order.

K K K K K K Ca Pb Ca K K K Pb K K K, ×2, 17.12, +25.0
K K K K Ca K K Pb K K K K K Pb Ca K, ×2, 16.97, +25.0
K K K K K Pb Ca K K K K K K Pb Ca K, ×1, 17.39, +13.2
K K Ca K K K Ca Pb K K K K K K K Pb, ×2, 17.01, +19.8
K K K K K K Ca K K K K K Pb K Ca Pb, ×2, 17.06, +11.0
Ca K K K K K Pb K K K K K K Pb Ca K, ×2, 17.31, +22.1
K K K K Pb K Ca K K K K K Pb K Ca K, ×1, 17.10, +13.9
K K K K Ca K Ca Pb K K K K K K K Pb, ×2, 16.88, +22.5
K K K Pb K K Ca Pb K K K K K K Ca K, ×2, 17.09, +13.9
K K K K K K K Pb Pb K Ca K K K Ca K, ×2, 17.12, +25.2
Pb K K K K K K K Ca K K K K K Ca Pb, ×2, 17.22, +24.6
K K K K K K Ca Ca K K K K Pb K K Pb, ×2, 17.11, +25.1
K K Pb K K K Ca K K K K K Pb K Ca K, ×2, 17.09, +19.8
K K K K K Pb Ca Pb K K K K K K Ca K, ×2, 17.14, +13.9
K K K K K Pb K K K K Ca K K Pb Ca K, ×2, 17.14, +19.9
Ca K Pb K K K Ca Pb K K K K K K K K, ×2, 17.15, +25.0
K K K K K Pb K K Ca K K K K Pb Ca K, ×2, 17.27, +22.6
K K K K K K Ca K K K K Pb K Pb Ca K, ×2, 17.27, +16.8
K K K K K K K K Pb K Ca K K Pb Ca K, ×2, 17.13, +23.2
Pb K Pb K K K Ca K K K K K K K Ca K, ×2, 17.32, +23.6
K K K K K K K K Ca K K K Pb K Ca Pb, ×2, 17.19, +22.3
K K K K Pb Pb Ca K Ca K K K K K K K, ×2, 17.20, +23.0
K K K K K K Ca Pb K K K K Ca K K Pb, ×2, 16.96, +24.2
Ca K K K K K K Pb K K K K K Pb Ca K, ×2, 17.19, +17.2
Pb K K K K K Ca K K K K K K K Ca Pb, ×2, 17.19, +13.5
Ca K K K K K Ca K K K K K K K Pb Pb, ×2, 17.25, +25.1
K K K K K K K Pb K K K Ca K K Ca Pb, ×2, 17.08, +22.0
Ca K K K K Pb K K K K K K K Pb Ca K, ×2, 17.28, +21.7
Ca Pb K K K K K K K K K K K K Ca Pb, ×2, 17.25, +23.5
Pb K Ca K K K Ca K K K K K K Pb K K, ×2, 17.23, +23.3
Ca K K K K Pb Ca K K K K K K K K Pb, ×2, 17.21, +21.2
K K K K Pb K Ca K K K K K K K Ca Pb, ×2, 17.02, +13.6
Ca K K K Ca K K Pb K K K K K K K Pb, ×2, 17.06, +24.7
K K Pb K Pb K Ca K K K K K K K Ca K, ×2, 17.20, +20.0
K K Pb K K K Ca K K K K K K K Ca Pb, ×2, 17.17, +14.4
K K K K K Pb Ca K K Ca K K K K K Pb, ×2, 17.20, +24.6
K K K K K K Ca K K Pb K K Pb K Ca K, ×2, 17.09, +21.8
Pb K K K K K K K K K K K Ca K Ca Pb, ×2, 17.18, +24.7
Pb K K Pb K Ca Ca K K K K K K K K K, ×2, 17.23, +22.5
K Pb K K K K Ca K K Pb K K K K Ca K, ×1, 17.32, +25.0
K K K K K K Ca K Pb K K Pb K K Ca K, ×2, 17.34, +20.5
K K K K K K K Pb Pb K K K Ca K Ca K, ×2, 17.08, +23.2
Ca K K K K K K Pb K K Pb K K K Ca K, ×2, 17.18, +24.5
K K K K K Pb Ca K K K K Pb K K Ca K, ×2, 17.23, +17.3
K K K K Pb K K Pb K K K K K Ca Ca K, ×2, 17.20, +25.0
K K K K K K Ca Pb K K K K K Pb Ca K, ×2, 17.14, +12.3
K K Ca K K K Ca K Pb K K K K K K Pb, ×2, 17.14, +23.7
Pb K K K K Ca K K Ca K K K Pb K K K, ×2, 17.07, +22.8
K Pb K K K K Ca K K K K Pb K K Ca K, ×2, 17.25, +23.0
Pb K K K K Pb Ca K K K K K K K Ca K, ×2, 17.30, +17.3
Pb K K K K K Ca K Pb K K K K K Ca K, ×1, 17.35, +22.8
K K Ca K K K Ca K Pb K K K K Pb K K, ×2, 17.24, +24.0
Ca K K K K K K Pb K K K K Pb K Ca K, ×2, 17.12, +22.2
K K K K Ca K Ca K K K K K Pb K K Pb, ×2, 16.99, +24.6
Pb K K K K K Ca Pb K K K K K K K Ca, ×2, 17.24, +24.4
K K K K K K Ca Pb K K K K K K Ca Pb, ×1, 17.05, +6.6
K K K K K Pb Ca K Ca K Pb K K K K K, ×2, 17.23, +25.2
Ca K K K K Pb Ca Pb K K K K K K K K, ×2, 17.11, +23.3
K K K K K Pb Ca K K Pb K K K K Ca K, ×2, 17.24, +20.3
K K K K K K K K K K Ca K K Pb Ca Pb, ×2, 16.97, +21.5
Pb K K K K K Ca K K K Pb K K K Ca K, ×2, 17.31, +21.7
Ca K K K K Pb K K K K K K K K Ca Pb, ×2, 17.12, +24.7
K Pb K K K Pb Ca K K K K K K K Ca K, ×2, 17.31, +19.3
K K K Ca K K K Pb K K K K K K Ca Pb, ×2, 16.98, +23.0
K K K K K Pb Ca K K K K K Pb K Ca K, ×2, 17.07, +17.7
Ca K K K K K Ca K K K K K Pb K K Pb, ×2, 17.09, +25.1
Pb K K K K K Ca K K K K Pb K K Ca K, ×2, 17.29, +22.8
Ca K K K K K K Pb K Pb K K K K Ca K, ×2, 17.12, +25.0
Ca K K Pb K K Ca Pb K K K K K K K K, ×2, 17.16, +22.8
K K Pb K K K Ca K K K K K K Pb Ca K, ×2, 17.28, +17.8
K K K K K K K Pb Ca K K K K K Ca Pb, ×2, 17.16, +18.4
K K K Pb K Pb Ca K Ca K K K K K K K, ×2, 17.25, +23.8
K K K K K K Ca K Pb K K K Pb K Ca K, ×2, 17.22, +17.4
K Pb K K K K Ca K Pb K K K K K Ca K, ×2, 17.27, +23.0
K K K K K Pb K K Ca K K K K K Ca Pb, ×2, 17.14, +23.5
K Ca K K K K K Pb K K K K K K Ca Pb, ×2, 17.12, +23.1
K K K K Pb K Ca K K K K Pb K K Ca K, ×2, 17.11, +19.9
K K Ca K K Pb Ca K Pb K K K K K K K, ×2, 17.19, +21.2
K K K K Ca Pb Ca K Pb K K K K K K K, ×2, 17.25, +22.8
Pb K K K K K Ca K K K K K K Pb Ca K, ×2, 17.34, +15.5
K Pb K K K K Ca Pb K K K K K K Ca K, ×2, 17.14, +17.6
Ca K K K K K K Pb K K K K K K Ca Pb, ×2, 17.07, +17.2
K K K Pb Pb K Ca K K K K K K K Ca K, ×2, 17.10, +20.5
K K K Pb K K Ca K K K K K K K Ca Pb, ×2, 17.15, +16.4
K K K K K Pb Ca K K K Ca K K Pb K K, ×2, 17.18, +23.1
K K K K K K K Pb K Ca K K K K Ca Pb, ×2, 17.12, +25.2
K K K K Pb Pb Ca K K K K K K K Ca K, ×2, 17.16, +16.3
K K K K K K K K K Pb Ca K K Pb Ca K, ×2, 17.11, +22.4
K K Ca K K K K Pb K K K K K K Ca Pb, ×2, 17.11, +24.1
K K K K K Pb Ca Ca K K K K K K K Pb, ×2, 17.14, +22.2
K K K K K K Ca Pb K Pb K K K K Ca K, ×2, 17.11, +16.9
K K Pb K K Pb Ca K K K K K K K Ca K, ×2, 17.25, +19.4
K K K K K K K K K K K K Ca Pb Ca Pb, ×2, 17.01, +23.8
K K K K K Pb Ca K Pb K K K Ca K K K, ×2, 17.09, +23.6
K K K K K K Ca K K K Pb K K K Ca Pb, ×2, 17.07, +17.1
K K K K K Pb Ca Pb Ca K K K K K K K, ×2, 17.22, +19.4
Ca K K K K Pb Ca K Pb K K K K K K K, ×2, 17.33, +24.0
K K K K Pb K Ca K Pb K K K K K Ca K, ×2, 17.16, +18.2
Pb K K K K K Ca Pb K K K K K K Ca K, ×2, 17.15, +14.5
Pb K K K K Ca K K K K K K K Pb Ca K, ×2, 17.46, +25.1

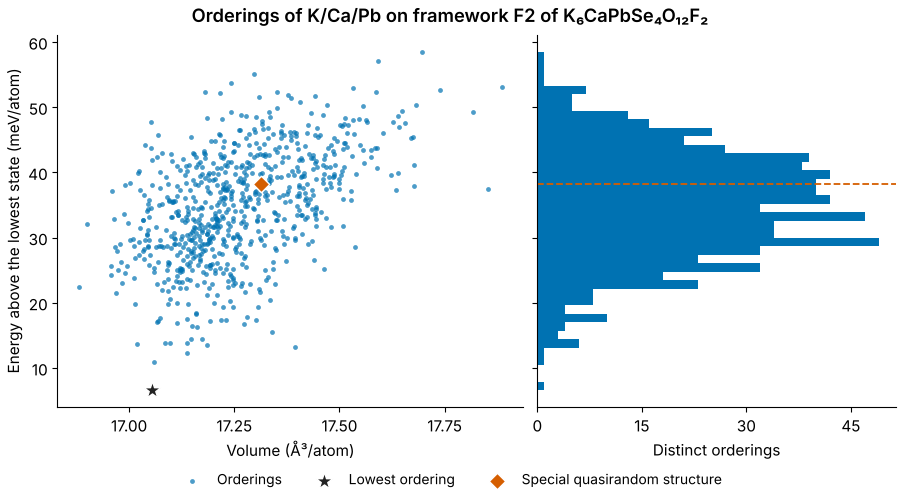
A sample of 734 orderings of K/Ca/Pb in the 52-atom cell of framework F2, weighted towards low energies, lies from +6.6 to +58.5 meV/atom once relaxed. The special quasirandom structure lies at +38.2.
